# Local structure and the atoms' vibrations: TaVCu18As3PO24, polymorph S51

The nominal charges in TaVCu18As3PO24 are Ta +5, V +5, Cu +1, As +5, P +5 and O -2.

The phonons here are calculated in the learned interatomic potential that was used for the structure search.

Total scattering and X-ray absorption fine structure see distances between atoms, blurred by vibration. Neighbours tend to move together, so the blur is less than their separate motions would give. For two atoms joined by the unit vector d, the mean square relative displacement is σ² = d·U₁·d + d·U₂·d − 2⟨(d·u₁)(d·u₂)⟩, where U is an atom's own mean square displacement and the last term is summed over all the phonons with their phases.

## Polymorph S51

The phonons are the learned potential's, from a supercell of 3408 atoms and a mesh of 8×8×6 wave vectors. Distances are those of its static structure, with no thermal expansion.

### Near contacts

Each row is a set of contacts that symmetry makes equal, in the first shell of its two elements. Two elements are listed if their shortest distance is within 1.25 times the larger of their nearest-neighbour distances. A shell ends at the widest gap in their distances that begins within 1.35 times the shortest. σ² is in Å². The last column is the share of the two atoms' separate motion at 300 K that their moving together removes.

| Pair | Length (Å) | In the primitive cell | σ² at 20 K | σ² at 100 K | σ² at 200 K | σ² at 300 K | σ² at 450 K | σ² at 600 K | Correlation |
| --- | --- | --- | --- | --- | --- | --- | --- | --- | --- |
| P–O | 1.536 | 1 | 0.0016 | 0.0016 | 0.0016 | 0.0016 | 0.0017 | 0.0019 | 88% |
| P–O | 1.537 | 1 | 0.0016 | 0.0016 | 0.0016 | 0.0016 | 0.0018 | 0.0020 | 90% |
| P–O | 1.542 | 1 | 0.0016 | 0.0016 | 0.0016 | 0.0017 | 0.0018 | 0.0020 | 92% |
| P–O | 1.556 | 1 | 0.0016 | 0.0017 | 0.0017 | 0.0017 | 0.0019 | 0.0021 | 87% |
| V–O | 1.717 | 1 | 0.0018 | 0.0018 | 0.0019 | 0.0020 | 0.0023 | 0.0027 | 89% |
| V–O | 1.745 | 1 | 0.0019 | 0.0019 | 0.0020 | 0.0021 | 0.0024 | 0.0029 | 86% |
| V–O | 1.748 | 1 | 0.0019 | 0.0019 | 0.0019 | 0.0021 | 0.0024 | 0.0028 | 87% |
| V–O | 1.756 | 1 | 0.0019 | 0.0019 | 0.0020 | 0.0022 | 0.0025 | 0.0030 | 88% |
| Cu–O | 1.869 | 1 | 0.0026 | 0.0027 | 0.0030 | 0.0035 | 0.0045 | 0.0056 | 80% |
| Cu–O | 1.871 | 1 | 0.0026 | 0.0026 | 0.0029 | 0.0033 | 0.0043 | 0.0053 | 81% |
| Cu–O | 1.891 | 1 | 0.0025 | 0.0026 | 0.0029 | 0.0035 | 0.0045 | 0.0056 | 81% |
| Cu–O | 1.898 | 1 | 0.0027 | 0.0027 | 0.0031 | 0.0036 | 0.0047 | 0.0058 | 80% |
| Cu–O | 1.899 | 1 | 0.0026 | 0.0027 | 0.0030 | 0.0035 | 0.0046 | 0.0057 | 80% |
| Cu–O | 1.899 | 1 | 0.0028 | 0.0029 | 0.0033 | 0.0039 | 0.0051 | 0.0065 | 78% |
| Cu–O | 1.900 | 1 | 0.0026 | 0.0027 | 0.0030 | 0.0036 | 0.0047 | 0.0059 | 80% |
| Cu–O | 1.901 | 1 | 0.0027 | 0.0028 | 0.0032 | 0.0038 | 0.0049 | 0.0062 | 78% |
| Cu–O | 1.903 | 1 | 0.0026 | 0.0027 | 0.0031 | 0.0037 | 0.0048 | 0.0060 | 79% |
| Cu–O | 1.904 | 1 | 0.0027 | 0.0028 | 0.0031 | 0.0037 | 0.0048 | 0.0060 | 79% |
| Cu–O | 1.909 | 1 | 0.0027 | 0.0028 | 0.0032 | 0.0038 | 0.0050 | 0.0063 | 79% |
| Cu–O | 1.910 | 1 | 0.0029 | 0.0030 | 0.0033 | 0.0040 | 0.0052 | 0.0065 | 78% |
| Cu–O | 1.911 | 1 | 0.0029 | 0.0030 | 0.0033 | 0.0040 | 0.0052 | 0.0065 | 79% |
| Cu–O | 1.912 | 1 | 0.0028 | 0.0028 | 0.0032 | 0.0039 | 0.0050 | 0.0063 | 79% |
| Cu–O | 1.912 | 1 | 0.0030 | 0.0031 | 0.0035 | 0.0042 | 0.0055 | 0.0069 | 78% |
| Cu–O | 1.919 | 1 | 0.0028 | 0.0029 | 0.0033 | 0.0040 | 0.0052 | 0.0066 | 78% |
| Cu–O | 1.921 | 1 | 0.0030 | 0.0032 | 0.0036 | 0.0044 | 0.0058 | 0.0074 | 76% |
| Cu–O | 1.924 | 1 | 0.0028 | 0.0029 | 0.0033 | 0.0040 | 0.0053 | 0.0066 | 77% |
| Cu–O | 1.934 | 1 | 0.0028 | 0.0031 | 0.0037 | 0.0046 | 0.0062 | 0.0079 | 78% |
| Cu–O | 1.941 | 1 | 0.0029 | 0.0030 | 0.0035 | 0.0043 | 0.0056 | 0.0071 | 76% |
| Cu–O | 1.941 | 1 | 0.0027 | 0.0029 | 0.0035 | 0.0044 | 0.0058 | 0.0074 | 75% |
| Cu–O | 1.944 | 1 | 0.0028 | 0.0030 | 0.0037 | 0.0045 | 0.0061 | 0.0077 | 75% |
| Cu–O | 1.949 | 1 | 0.0031 | 0.0034 | 0.0043 | 0.0054 | 0.0074 | 0.0095 | 74% |
| Cu–O | 1.953 | 1 | 0.0031 | 0.0034 | 0.0042 | 0.0053 | 0.0072 | 0.0092 | 75% |
| Cu–O | 1.956 | 1 | 0.0030 | 0.0032 | 0.0038 | 0.0046 | 0.0062 | 0.0078 | 74% |
| Cu–O | 1.956 | 1 | 0.0031 | 0.0032 | 0.0038 | 0.0047 | 0.0062 | 0.0079 | 74% |
| Cu–O | 1.960 | 1 | 0.0031 | 0.0032 | 0.0038 | 0.0047 | 0.0062 | 0.0079 | 73% |
| Cu–O | 1.961 | 1 | 0.0030 | 0.0032 | 0.0040 | 0.0050 | 0.0068 | 0.0087 | 77% |
| Cu–O | 1.970 | 1 | 0.0031 | 0.0033 | 0.0039 | 0.0049 | 0.0066 | 0.0084 | 72% |
| Cu–O | 1.971 | 1 | 0.0031 | 0.0034 | 0.0043 | 0.0054 | 0.0074 | 0.0095 | 74% |
| Cu–O | 1.972 | 1 | 0.0035 | 0.0039 | 0.0051 | 0.0066 | 0.0091 | 0.0117 | 70% |
| Cu–O | 1.974 | 1 | 0.0032 | 0.0034 | 0.0041 | 0.0051 | 0.0068 | 0.0087 | 71% |
| Cu–O | 1.981 | 1 | 0.0037 | 0.0040 | 0.0052 | 0.0066 | 0.0092 | 0.0118 | 69% |
| Cu–O | 1.999 | 1 | 0.0033 | 0.0037 | 0.0048 | 0.0063 | 0.0087 | 0.0112 | 70% |
| Cu–O | 2.004 | 1 | 0.0037 | 0.0042 | 0.0056 | 0.0073 | 0.0101 | 0.0131 | 66% |
| Cu–O | 2.012 | 1 | 0.0035 | 0.0041 | 0.0055 | 0.0072 | 0.0101 | 0.0131 | 67% |
| As–O | 1.680 | 1 | 0.0016 | 0.0016 | 0.0016 | 0.0016 | 0.0018 | 0.0021 | 90% |
| As–O | 1.680 | 1 | 0.0015 | 0.0016 | 0.0016 | 0.0016 | 0.0018 | 0.0021 | 90% |
| As–O | 1.682 | 1 | 0.0016 | 0.0016 | 0.0016 | 0.0016 | 0.0018 | 0.0021 | 89% |
| As–O | 1.685 | 1 | 0.0016 | 0.0016 | 0.0016 | 0.0017 | 0.0019 | 0.0022 | 90% |
| As–O | 1.686 | 1 | 0.0016 | 0.0016 | 0.0016 | 0.0017 | 0.0019 | 0.0022 | 91% |
| As–O | 1.686 | 1 | 0.0016 | 0.0016 | 0.0016 | 0.0017 | 0.0019 | 0.0022 | 91% |
| As–O | 1.694 | 1 | 0.0016 | 0.0016 | 0.0016 | 0.0017 | 0.0019 | 0.0022 | 92% |
| As–O | 1.696 | 1 | 0.0016 | 0.0016 | 0.0016 | 0.0017 | 0.0019 | 0.0022 | 88% |
| As–O | 1.696 | 1 | 0.0016 | 0.0016 | 0.0016 | 0.0017 | 0.0019 | 0.0022 | 88% |
| As–O | 1.701 | 1 | 0.0016 | 0.0016 | 0.0017 | 0.0017 | 0.0020 | 0.0023 | 88% |
| As–O | 1.703 | 1 | 0.0016 | 0.0016 | 0.0017 | 0.0017 | 0.0020 | 0.0023 | 87% |
| As–O | 1.703 | 1 | 0.0016 | 0.0016 | 0.0016 | 0.0017 | 0.0020 | 0.0023 | 87% |
| Ta–O | 1.836 | 1 | 0.0015 | 0.0015 | 0.0016 | 0.0017 | 0.0019 | 0.0023 | 92% |
| Ta–O | 1.872 | 1 | 0.0016 | 0.0016 | 0.0016 | 0.0018 | 0.0021 | 0.0024 | 90% |
| Ta–O | 1.874 | 1 | 0.0016 | 0.0016 | 0.0017 | 0.0018 | 0.0021 | 0.0025 | 88% |
| Ta–O | 1.876 | 1 | 0.0016 | 0.0016 | 0.0017 | 0.0018 | 0.0021 | 0.0025 | 90% |

Where a shell is narrow, a measurement sees its thermal σ² and the static variance of its lengths added together. By kind, and split at any gap of over 0.2 Å, these are:

| Pair | Contacts in the primitive cell | Mean length (Å) | Static variance (Å²) | Thermal σ² at 20 K (Å²) | At 300 K | Range of lengths (Å) | Range of σ² at 300 K |
| --- | --- | --- | --- | --- | --- | --- | --- |
| P–O | 4 | 1.543 | 0.0001 | 0.0016 | 0.0017 | 1.536 to 1.556 | 0.0016 to 0.0017 |
| V–O | 4 | 1.742 | 0.0002 | 0.0019 | 0.0021 | 1.717 to 1.756 | 0.0020 to 0.0022 |
| Cu–O | 36 | 1.934 | 0.0013 | 0.0029 | 0.0046 | 1.869 to 2.012 | 0.0033 to 0.0073 |
| As–O | 12 | 1.691 | 0.0001 | 0.0016 | 0.0017 | 1.680 to 1.703 | 0.0016 to 0.0017 |
| Ta–O | 4 | 1.865 | 0.0003 | 0.0016 | 0.0018 | 1.836 to 1.876 | 0.0017 to 0.0018 |

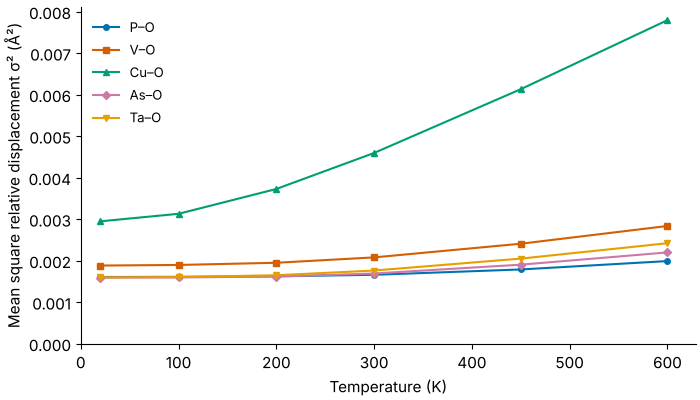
The mean σ² of each kind of near contact in S51. A stiff bond has a small value that rises slowly.

### Pair distribution

Every pair within 13.5 Å adds a Gaussian of variance σ² at its distance. With ρᵢⱼ(r) the pairs of two elements per Å and per atom, each counted from both of its atoms, ρ the atoms per Å³ and w an element's weight, G(r) = Σ wᵢ·wⱼ·ρᵢⱼ(r)/(⟨w⟩²·r) − 4πr·ρ. Here ρ = 1/11.936. For X-rays w is taken as the atomic number, and for neutrons it is the natural element's scattering length in pymatgen's table. That length is negative for V, whose pairs with the other elements give negative peaks. At 300 K, in 1/Å²:

| r (Å) | X-rays | neutrons |
| --- | --- | --- |
| 1.20 | −1.26 | −1.26 |
| 1.30 | −1.37 | −1.37 |
| 1.40 | −1.47 | −1.47 |
| 1.50 | −1.38 | −1.13 |
| 1.60 | −1.35 | −1.15 |
| 1.70 | 0.45 | 0.71 |
| 1.80 | −0.62 | −0.59 |
| 1.90 | 1.40 | 2.84 |
| 2.00 | −0.50 | 0.64 |
| 2.10 | −1.75 | −1.41 |
| 2.20 | −1.78 | −1.39 |
| 2.30 | −1.58 | −0.99 |
| 2.40 | −1.54 | −0.85 |
| 2.50 | −1.54 | −0.77 |
| 2.60 | −1.50 | −1.14 |
| 2.70 | −1.20 | −0.62 |
| 2.80 | −0.78 | −0.13 |
| 2.90 | 0.36 | 0.01 |
| 3.00 | 2.60 | 0.94 |
| 3.10 | 3.91 | 1.74 |
| 3.20 | 3.66 | 1.93 |
| 3.30 | 3.23 | 1.74 |
| 3.40 | 2.80 | 1.37 |
| 3.50 | 2.13 | 1.11 |
| 3.60 | 1.18 | 1.08 |
| 3.70 | 0.48 | 1.33 |
| 3.80 | 0.10 | 1.49 |
| 3.90 | −0.57 | 0.69 |
| 4.00 | −1.44 | −0.62 |
| 4.10 | −2.12 | −1.61 |
| 4.20 | −2.42 | −2.10 |
| 4.30 | −2.26 | −2.08 |
| 4.40 | −1.76 | −1.78 |
| 4.50 | −1.18 | −1.26 |
| 4.60 | −1.13 | −0.93 |
| 4.70 | −1.33 | −0.73 |
| 4.80 | −1.31 | −0.62 |
| 4.90 | −1.57 | −0.76 |
| 5.00 | −2.16 | −1.02 |
| 5.10 | −1.96 | −0.79 |
| 5.20 | −0.43 | 0.15 |
| 5.30 | 2.04 | 1.39 |
| 5.40 | 4.22 | 2.29 |
| 5.50 | 4.49 | 2.37 |
| 5.60 | 3.38 | 1.80 |
| 5.70 | 2.28 | 1.12 |
| 5.80 | 1.21 | 0.46 |
| 5.90 | 0.13 | −0.18 |
| 6.00 | −0.58 | −0.61 |
| 6.10 | −0.78 | −0.67 |
| 6.20 | −0.70 | −0.45 |
| 6.30 | −0.62 | −0.09 |
| 6.40 | −0.46 | 0.27 |
| 6.50 | −0.18 | 0.50 |
| 6.60 | 0.06 | 0.53 |
| 6.70 | 0.26 | 0.38 |
| 6.80 | 0.31 | 0.22 |
| 6.90 | 0.02 | 0.10 |
| 7.00 | −0.35 | 0.00 |
| 7.10 | −0.38 | 0.00 |
| 7.20 | −0.25 | −0.07 |
| 7.30 | −0.63 | −0.54 |
| 7.40 | −1.48 | −1.25 |
| 7.50 | −2.11 | −1.78 |
| 7.60 | −2.33 | −1.99 |
| 7.70 | −2.33 | −1.95 |
| 7.80 | −2.14 | −1.68 |
| 7.90 | −1.65 | −1.19 |
| 8.00 | −0.75 | −0.47 |

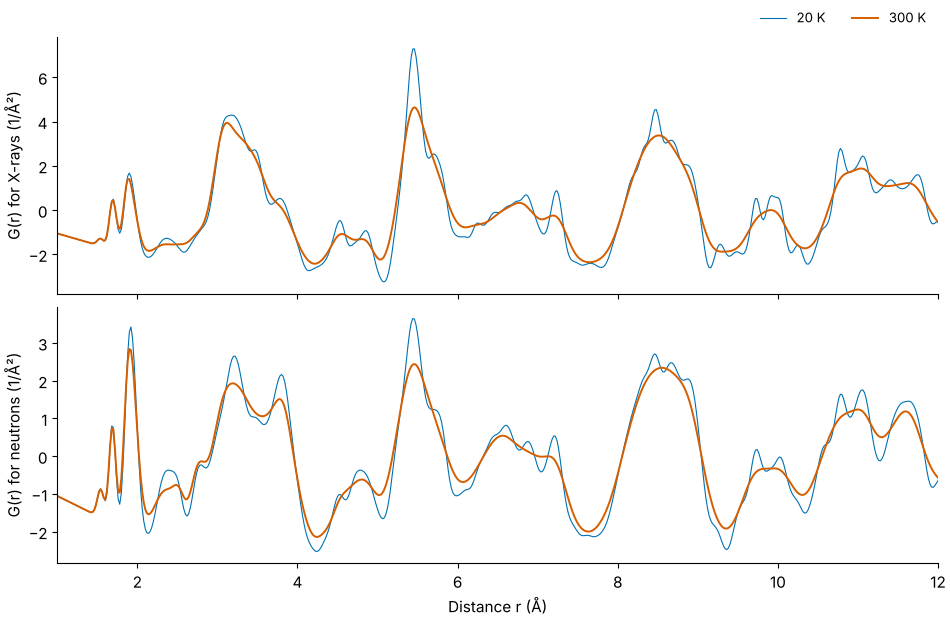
The reduced pair distribution function of S51 at 20 and 300 K, weighted for X-rays and for neutrons. The peaks' widths come from harmonic vibration alone, with no instrument's blur.

### Kinetic energies and isotopes

An atom's kinetic energy K is half of its share of every mode's energy, and its mean force constant is its mass times its mean square angular frequency. K exceeds the classical 3kT/2 by an amount that, when hot, goes as the force constant over the mass, so among one element's sites the stiffest draws the heavy isotopes most. Modes too soft to count elsewhere are given their classical energy here. For a nominal isotope one unit heavier than the element's mean mass m, whether or not it has one, ln β = (K/kT − 3/2)/(m + 1), to first order in the mass. For the first site below at 300 K that is (55.597/25.852 − 1.5)/(16.00 + 1) = 38.27×10⁻³. Between two phases at equilibrium the difference of their 1000 ln β is the vibrational part of the fractionation, per thousand. In the heaviest elements the nucleus's size matters more.

| Element | Atoms | Nearest neighbour (Å) | K at 20 K (meV) | K at 300 K | K at 600 K | Force constant (N/m) | 1000 ln β at 300 K | At 600 K |
| --- | --- | --- | --- | --- | --- | --- | --- | --- |
| O | 1 | 1.836 | 41.307 | 55.597 | 86.964 | 250 | 38.27 | 10.70 |
| O | 1 | 1.680 | 42.721 | 56.488 | 87.541 | 266 | 40.30 | 11.36 |
| O | 1 | 1.717 | 38.631 | 53.927 | 86.002 | 224 | 34.47 | 9.61 |
| O | 1 | 1.686 | 43.330 | 56.785 | 87.702 | 270 | 40.98 | 11.54 |
| O | 1 | 1.680 | 42.971 | 56.744 | 87.702 | 271 | 40.88 | 11.54 |
| O | 1 | 1.701 | 43.492 | 56.398 | 87.395 | 261 | 40.09 | 11.19 |
| O | 1 | 1.696 | 45.487 | 57.677 | 88.144 | 281 | 43.01 | 12.05 |
| O | 1 | 1.703 | 44.012 | 56.642 | 87.516 | 264 | 40.65 | 11.33 |
| O | 1 | 1.694 | 42.829 | 56.282 | 87.343 | 260 | 39.83 | 11.14 |
| O | 1 | 1.876 | 41.945 | 55.211 | 86.618 | 239 | 37.39 | 10.31 |
| O | 1 | 1.696 | 44.841 | 57.312 | 87.943 | 276 | 42.18 | 11.82 |
| O | 1 | 1.537 | 46.898 | 60.054 | 89.947 | 336 | 48.41 | 14.10 |
| O | 1 | 1.556 | 48.396 | 60.454 | 90.058 | 337 | 49.32 | 14.22 |
| O | 1 | 1.874 | 43.085 | 55.756 | 86.930 | 247 | 38.63 | 10.67 |
| O | 1 | 1.536 | 47.389 | 60.106 | 89.946 | 336 | 48.53 | 14.10 |
| O | 1 | 1.872 | 43.033 | 55.939 | 87.064 | 251 | 39.05 | 10.82 |
| O | 1 | 1.686 | 43.271 | 56.648 | 87.611 | 268 | 40.66 | 11.44 |
| O | 1 | 1.685 | 42.556 | 56.381 | 87.469 | 264 | 40.06 | 11.28 |
| O | 1 | 1.542 | 47.388 | 60.217 | 89.970 | 336 | 48.78 | 14.12 |
| O | 1 | 1.756 | 40.102 | 54.058 | 85.957 | 221 | 34.77 | 9.56 |
| O | 1 | 1.745 | 40.329 | 54.038 | 85.951 | 221 | 34.73 | 9.55 |
| O | 1 | 1.703 | 44.526 | 57.212 | 87.886 | 274 | 41.95 | 11.75 |
| O | 1 | 1.748 | 40.555 | 54.352 | 86.145 | 226 | 35.44 | 9.77 |
| O | 1 | 1.682 | 43.579 | 56.758 | 87.668 | 269 | 40.92 | 11.51 |
| P | 1 | 1.536 | 58.293 | 68.896 | 95.559 | 957 | 36.44 | 10.89 |
| V | 1 | 1.717 | 34.862 | 52.270 | 85.118 | 639 | 10.05 | 2.82 |
| Cu | 1 | 1.903 | 13.718 | 41.133 | 78.780 | 125 | 1.41 | 0.37 |
| Cu | 1 | 1.871 | 14.006 | 41.308 | 78.878 | 135 | 1.52 | 0.40 |
| Cu | 1 | 1.909 | 13.600 | 41.065 | 78.742 | 121 | 1.37 | 0.36 |
| Cu | 1 | 1.869 | 13.504 | 41.132 | 78.782 | 125 | 1.41 | 0.37 |
| Cu | 1 | 1.941 | 11.654 | 40.633 | 78.518 | 98 | 1.11 | 0.29 |
| Cu | 1 | 1.949 | 11.484 | 40.380 | 78.377 | 83 | 0.96 | 0.25 |
| Cu | 1 | 1.899 | 13.424 | 40.984 | 78.698 | 117 | 1.32 | 0.34 |
| Cu | 1 | 1.904 | 13.942 | 41.290 | 78.867 | 134 | 1.51 | 0.39 |
| Cu | 1 | 1.912 | 13.794 | 41.154 | 78.791 | 126 | 1.42 | 0.37 |
| Cu | 1 | 1.891 | 13.392 | 41.229 | 78.839 | 132 | 1.47 | 0.38 |
| Cu | 1 | 1.972 | 11.276 | 40.297 | 78.333 | 79 | 0.91 | 0.23 |
| Cu | 1 | 1.934 | 12.119 | 40.642 | 78.518 | 98 | 1.12 | 0.29 |
| Cu | 1 | 1.898 | 13.896 | 41.297 | 78.872 | 135 | 1.51 | 0.39 |
| Cu | 1 | 1.900 | 13.571 | 41.179 | 78.808 | 128 | 1.44 | 0.38 |
| Cu | 1 | 1.901 | 13.600 | 41.076 | 78.749 | 122 | 1.38 | 0.36 |
| Cu | 1 | 1.899 | 13.995 | 41.334 | 78.891 | 137 | 1.53 | 0.40 |
| Cu | 1 | 1.953 | 11.821 | 40.541 | 78.464 | 92 | 1.06 | 0.27 |
| Cu | 1 | 1.981 | 11.138 | 40.274 | 78.322 | 78 | 0.90 | 0.23 |
| As | 1 | 1.680 | 30.379 | 49.846 | 83.770 | 774 | 5.64 | 1.58 |
| As | 1 | 1.680 | 30.162 | 49.714 | 83.684 | 763 | 5.57 | 1.56 |
| As | 1 | 1.682 | 30.099 | 49.784 | 83.733 | 770 | 5.61 | 1.57 |
| Ta | 1 | 1.836 | 15.739 | 43.050 | 79.909 | 702 | 0.91 | 0.25 |

## Limits

As a test, six supercells were drawn from the harmonic phonons' own distribution of displacements, with zero-point motion. This is the rms force that the harmonic constants miss in them, as a share of the whole, at the first of 100, 300 and 600 K where it passes 40%. The test's supercell is smaller than the phonons', and has harmonic constants of its own. A large share need not shift an element's mean frequency much.

| T (K) | All atoms of S51 | O | P | V | Cu | As | Ta |
| --- | --- | --- | --- | --- | --- | --- | --- |
| 600 | 36% | 37% | 27% | 31% | 48% | 25% | 29% |

The motion is harmonic, so the peaks are symmetric. These values have no error bar of their own. For Cu in S51 48% of the rms force isn't harmonic at 600 K, so that element's motion is rough from there. No separate long-range electric term is added to the phonons, so the splitting of longitudinal from transverse optical modes is missing at Γ and rough near it.
